# The electronic properties of each polymorph of LiScAlPbBr9

The nominal charges in LiScAlPbBr9 are Li +1, Sc +3, Al +3, Pb +2 and Br -1. A search with a learned interatomic potential found its low states, of which a few were chosen to stand for the rest. The states were relaxed in DFT (VASP 6.6.1, r²SCAN+rVV10, PAW, a cutoff of 600 eV, no spin-orbit coupling and no U), keeping their symmetry. They were picked by the potential's energies, as the lowest states of the close polymorphs and of some unlike ones, with samples of the orderings, so some low states are left out. The relaxations used a coarser k-mesh than the final energies and bands. A structure is given by its space group, its conventional cell in Å and degrees, and one atom of each site, with its Wyckoff position and fractional coordinates. Wave vectors and meshes refer to the primitive cell that was calculated, which isn't always the one printed. An atom's neighbours are those within 1.2 times the distance of its nearest, with each distance scaled by the two atoms' covalent radii, and any within the sum of those radii.

The states, with their space group (at a looser tolerance than in the listed structures), their energy in meV per atom above the lowest in DFT and in the learned potential, their volume in Å³/atom, and their r²SCAN+rVV10 gap in eV:
F1-1 (one ordering of polymorph F1), P1: 0.0, 0.0, 31.01, 3.45 (5.54 in the hybrid)
F2-1 (one ordering of polymorph F2), P1: +3.1, +2.9, 30.99, 3.49 (5.58 in the hybrid)
S12 (an ordered state), P1: +3.5, +4.7, 30.81, 3.42 (5.60 in the hybrid)
S16 (an ordered state), P1: +4.1, +6.0, 30.81, 3.27 (5.37 in the hybrid)
F2-2 (an ordered state of polymorph S16), P1: +4.1, +6.0, 30.84, 3.27 (5.37 in the hybrid)
F3-1 (one ordering of polymorph F3), P-1: +5.2, +4.3, 30.83, 3.39 (5.49 in the hybrid)
S10 (an ordered state), P1: +6.0, +4.6, 31.25, 3.33 (5.42 in the hybrid)
S19 (an ordered state), P-1: +6.2, +6.7, 31.26, 3.54 (5.67 in the hybrid)
S15 (an ordered state), P1: +6.9, +5.8, 31.80, 3.43 (5.50 in the hybrid)
S28 (an ordered state), P1: +8.8, +8.1, 31.25, 3.15 (5.25 in the hybrid)
S42 (an ordered state), P1: +11.3, +9.6, 32.54, 3.43 (5.53 in the hybrid)
S46 (an ordered state), P1: +11.6, +9.8, 32.00, 3.39 (5.49 in the hybrid)
S90 (an ordered state), P1: +12.9, +12.0, 32.07, 3.51 (5.60 in the hybrid)
S83 (an ordered state), P1: +13.7, +11.8, 32.76, 3.38 (5.43 in the hybrid)
S179 (an ordered state of polymorph S186), P1: +14.5, +15.6, 31.21, 3.52 (5.64 in the hybrid)
F1-SQS (a special quasirandom structure of polymorph F1), P1: +15.0, +16.4, 31.10, 3.36 (5.25 in the hybrid)
S156 (an ordered state), P-1: +15.6, +14.8, 31.77, 3.38 (5.51 in the hybrid)
S234 (an ordered state), P1: +17.6, +17.2, 31.32, 3.35 (5.46 in the hybrid)
S353 (an ordered state), P1: +20.6, +21.3, 31.50, 3.29 (5.40 in the hybrid)
S438 (an ordered state), P1: +22.1, +23.6, 32.11, 3.45 (5.54 in the hybrid)
S599 (an ordered state), P1: +28.0, +27.6, 31.63, 3.54 (5.63 in the hybrid)
The hybrid's share of exact exchange is 1/ε∞. For F2-1, F2-2, S28, S42, S90, S156, S179, S234, S353, S438, S599, S15, S10, F3-1, S83, S46, S19, F1-SQS, S12 and S16 it was taken from another low structure's ε∞. Any other ordering takes its framework's.
DFT failed for 1 more state: 1 didn't converge.

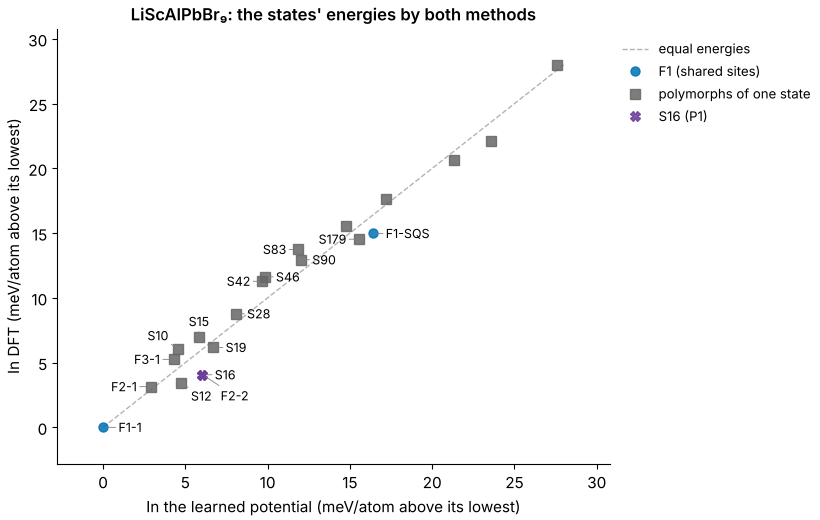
The static energies of the 21 states relaxed in r²SCAN+rVV10 against the learned potential's, by polymorph. Both put F1-1 lowest. After a common shift the two differ by 1.2 meV/atom, as a root mean square.

## Each polymorph's properties

The polymorphs' properties are for static structures, with no thermal expansion and no shift of the gap by vibrations.

Polymorph F1, from its one ordering with a weight in DFT, F1-1:
volume: 31.01 Å³/atom
r²SCAN+rVV10 gap: 3.455 eV
r²SCAN+rVV10 direct gap: 3.504 eV
gap in the hybrid: 5.543 eV
mean inverse hole mass: 0.30 per electron mass
mean inverse electron mass: 0.14 per electron mass
framework's ε∞: 3.53

Polymorph F2, from its one ordering with a weight in DFT, F2-1:
volume: 30.99 Å³/atom
r²SCAN+rVV10 gap: 3.487 eV
r²SCAN+rVV10 direct gap: 3.532 eV
gap in the hybrid: 5.584 eV
mean inverse hole mass: 0.37 per electron mass
mean inverse electron mass: 0.16 per electron mass

Polymorph S12, which is taken as one ordered structure:
volume: 30.81 Å³/atom
r²SCAN+rVV10 gap: 3.419 eV
r²SCAN+rVV10 direct gap: 3.438 eV
gap in the hybrid: 5.603 eV
mean inverse hole mass: 0.36 per electron mass
mean inverse electron mass: 0.14 per electron mass

Polymorph S16 at 100 K, from its state S16 alone, its lowest in free energy:
volume: 30.81 Å³/atom
r²SCAN+rVV10 gap: 3.271 eV
r²SCAN+rVV10 direct gap: 3.271 eV
gap in the hybrid: 5.372 eV
mean inverse hole mass: 0.01 per electron mass
mean inverse electron mass: 0.15 per electron mass

Polymorph S16 at 200 K, from its state S16 alone, its lowest in free energy:
volume: 30.81 Å³/atom
r²SCAN+rVV10 gap: 3.271 eV
r²SCAN+rVV10 direct gap: 3.271 eV
gap in the hybrid: 5.372 eV
mean inverse hole mass: 0.01 per electron mass
mean inverse electron mass: 0.15 per electron mass

Polymorph S16 at 300 K, from its state S16 alone, its lowest in free energy:
volume: 30.81 Å³/atom
r²SCAN+rVV10 gap: 3.271 eV
r²SCAN+rVV10 direct gap: 3.271 eV
gap in the hybrid: 5.372 eV
mean inverse hole mass: 0.01 per electron mass
mean inverse electron mass: 0.15 per electron mass

Polymorph S16 at 450 K, from its state S16 alone, its lowest in free energy:
volume: 30.81 Å³/atom
r²SCAN+rVV10 gap: 3.271 eV
r²SCAN+rVV10 direct gap: 3.271 eV
gap in the hybrid: 5.372 eV
mean inverse hole mass: 0.01 per electron mass
mean inverse electron mass: 0.15 per electron mass

Polymorph S16 at 600 K, from its state S16 alone, its lowest in free energy:
volume: 30.81 Å³/atom
r²SCAN+rVV10 gap: 3.271 eV
r²SCAN+rVV10 direct gap: 3.271 eV
gap in the hybrid: 5.372 eV
mean inverse hole mass: 0.01 per electron mass
mean inverse electron mass: 0.15 per electron mass

Polymorph S16 at 750 K, from its state S16 alone, its lowest in free energy:
volume: 30.81 Å³/atom
r²SCAN+rVV10 gap: 3.271 eV
r²SCAN+rVV10 direct gap: 3.271 eV
gap in the hybrid: 5.372 eV
mean inverse hole mass: 0.01 per electron mass
mean inverse electron mass: 0.15 per electron mass

Polymorph S16 at 900 K, from its state S16 alone, its lowest in free energy:
volume: 30.81 Å³/atom
r²SCAN+rVV10 gap: 3.271 eV
r²SCAN+rVV10 direct gap: 3.271 eV
gap in the hybrid: 5.372 eV
mean inverse hole mass: 0.01 per electron mass
mean inverse electron mass: 0.15 per electron mass

Polymorph S16 at 1050 K, from its state S16 alone, its lowest in free energy:
volume: 30.81 Å³/atom
r²SCAN+rVV10 gap: 3.271 eV
r²SCAN+rVV10 direct gap: 3.271 eV
gap in the hybrid: 5.372 eV
mean inverse hole mass: 0.01 per electron mass
mean inverse electron mass: 0.15 per electron mass

Polymorph S16 at 1200 K, from its state F2-2 alone, its lowest in free energy:
volume: 30.84 Å³/atom
r²SCAN+rVV10 gap: 3.271 eV
r²SCAN+rVV10 direct gap: 3.271 eV
gap in the hybrid: 5.371 eV
mean inverse hole mass: -0.02 per electron mass (negative, so the band's curvature isn't resolved)
mean inverse electron mass: 0.15 per electron mass

Polymorph S16 at 1500 K, from its state F2-2 alone, its lowest in free energy:
volume: 30.84 Å³/atom
r²SCAN+rVV10 gap: 3.271 eV
r²SCAN+rVV10 direct gap: 3.271 eV
gap in the hybrid: 5.371 eV
mean inverse hole mass: -0.02 per electron mass (negative, so the band's curvature isn't resolved)
mean inverse electron mass: 0.15 per electron mass

Polymorph S16 at 1800 K, from its state F2-2 alone, its lowest in free energy:
volume: 30.84 Å³/atom
r²SCAN+rVV10 gap: 3.271 eV
r²SCAN+rVV10 direct gap: 3.271 eV
gap in the hybrid: 5.371 eV
mean inverse hole mass: -0.02 per electron mass (negative, so the band's curvature isn't resolved)
mean inverse electron mass: 0.15 per electron mass

Polymorph F3, from its one ordering with a weight in DFT, F3-1:
volume: 30.83 Å³/atom
r²SCAN+rVV10 gap: 3.392 eV
r²SCAN+rVV10 direct gap: 3.508 eV
gap in the hybrid: 5.493 eV
mean inverse hole mass: 0.37 per electron mass
mean inverse electron mass: 0.21 per electron mass

Polymorph S10, which is taken as one ordered structure:
volume: 31.25 Å³/atom
r²SCAN+rVV10 gap: 3.335 eV
r²SCAN+rVV10 direct gap: 3.438 eV
gap in the hybrid: 5.422 eV
mean inverse hole mass: 0.26 per electron mass
mean inverse electron mass: 0.18 per electron mass

Polymorph S19, which is taken as one ordered structure:
volume: 31.26 Å³/atom
r²SCAN+rVV10 gap: 3.535 eV
r²SCAN+rVV10 direct gap: 3.545 eV
gap in the hybrid: 5.669 eV
mean inverse hole mass: 0.41 per electron mass
mean inverse electron mass: 0.16 per electron mass

Polymorph S15, which is taken as one ordered structure:
volume: 31.80 Å³/atom
r²SCAN+rVV10 gap: 3.426 eV
r²SCAN+rVV10 direct gap: 3.451 eV
gap in the hybrid: 5.502 eV
mean inverse hole mass: 0.30 per electron mass
mean inverse electron mass: 0.12 per electron mass

Polymorph S28, which is taken as one ordered structure:
volume: 31.25 Å³/atom
r²SCAN+rVV10 gap: 3.149 eV
r²SCAN+rVV10 direct gap: 3.167 eV
gap in the hybrid: 5.247 eV
mean inverse hole mass: 0.35 per electron mass
mean inverse electron mass: 0.10 per electron mass

Polymorph S42, which is taken as one ordered structure:
volume: 32.54 Å³/atom
r²SCAN+rVV10 gap: 3.425 eV
r²SCAN+rVV10 direct gap: 3.479 eV
gap in the hybrid: 5.533 eV
mean inverse hole mass: 0.23 per electron mass
mean inverse electron mass: 0.05 per electron mass

Polymorph S46, which is taken as one ordered structure:
volume: 32.00 Å³/atom
r²SCAN+rVV10 gap: 3.386 eV
r²SCAN+rVV10 direct gap: 3.479 eV
gap in the hybrid: 5.494 eV
mean inverse hole mass: 0.22 per electron mass
mean inverse electron mass: 0.20 per electron mass

Polymorph S90, which is taken as one ordered structure:
volume: 32.07 Å³/atom
r²SCAN+rVV10 gap: 3.505 eV
r²SCAN+rVV10 direct gap: 3.549 eV
gap in the hybrid: 5.601 eV
mean inverse hole mass: 0.29 per electron mass
mean inverse electron mass: 0.09 per electron mass

Polymorph S83, which is taken as one ordered structure:
volume: 32.76 Å³/atom
r²SCAN+rVV10 gap: 3.384 eV
r²SCAN+rVV10 direct gap: 3.465 eV
gap in the hybrid: 5.431 eV
mean inverse hole mass: 0.12 per electron mass
mean inverse electron mass: 0.20 per electron mass

Polymorph S186, which is taken as one ordered structure, from its state S179:
volume: 31.21 Å³/atom
r²SCAN+rVV10 gap: 3.520 eV
r²SCAN+rVV10 direct gap: 3.539 eV
gap in the hybrid: 5.641 eV
mean inverse hole mass: 0.13 per electron mass
mean inverse electron mass: 0.33 per electron mass

Polymorph S156, which is taken as one ordered structure:
volume: 31.77 Å³/atom
r²SCAN+rVV10 gap: 3.384 eV
r²SCAN+rVV10 direct gap: 3.416 eV
gap in the hybrid: 5.507 eV
mean inverse hole mass: 0.39 per electron mass
mean inverse electron mass: 0.14 per electron mass

Polymorph S234, which is taken as one ordered structure:
volume: 31.32 Å³/atom
r²SCAN+rVV10 gap: 3.350 eV
r²SCAN+rVV10 direct gap: 3.357 eV
gap in the hybrid: 5.456 eV
mean inverse hole mass: 0.33 per electron mass
mean inverse electron mass: 0.53 per electron mass

Polymorph S353, which is taken as one ordered structure:
volume: 31.50 Å³/atom
r²SCAN+rVV10 gap: 3.294 eV
r²SCAN+rVV10 direct gap: 3.294 eV
gap in the hybrid: 5.398 eV
mean inverse hole mass: 0.38 per electron mass
mean inverse electron mass: 0.55 per electron mass

Polymorph S438, which is taken as one ordered structure:
volume: 32.11 Å³/atom
r²SCAN+rVV10 gap: 3.455 eV
r²SCAN+rVV10 direct gap: 3.457 eV
gap in the hybrid: 5.537 eV
mean inverse hole mass: 0.19 per electron mass
mean inverse electron mass: 0.40 per electron mass

Polymorph S599, which is taken as one ordered structure:
volume: 31.63 Å³/atom
r²SCAN+rVV10 gap: 3.545 eV
r²SCAN+rVV10 direct gap: 3.575 eV
gap in the hybrid: 5.630 eV
mean inverse hole mass: 0.48 per electron mass
mean inverse electron mass: 0.09 per electron mass

The mean density of states of polymorph F1 at 300 K, per eV and atom, every 0.2 eV from -8 eV, with each ordering's valence top or Fermi level at 0:
0.00 0.00 0.00 0.00 0.03 0.36 0.36 0.03 0.00 0.00 0.00 0.00 0.00 0.00 0.00 0.16 0.41 0.18 0.00 0.00 0.00 0.00 0.01 0.21 0.88 1.15 1.11 1.15 0.95 0.85 1.12 1.33 1.49 1.42 1.38 1.48 1.64 1.57 1.13 0.79 0.32 0.01 0.00 0.00 0.00 0.00 0.00 0.00 0.00 0.00 0.00 0.00 0.00 0.00 0.00 0.00 0.01 0.42 1.03 0.74 0.12 0.05 0.38 0.57 0.95 1.05 0.74 0.15 0.17 0.33 0.21 0.07 0.29 0.28 0.38 0.47 0.54 0.53 0.26 0.33

The mean density of states of polymorph F1 at 900 K, per eV and atom, every 0.2 eV from -8 eV, with each ordering's valence top or Fermi level at 0:
0.00 0.00 0.00 0.00 0.03 0.36 0.36 0.03 0.00 0.00 0.00 0.00 0.00 0.00 0.00 0.16 0.41 0.18 0.00 0.00 0.00 0.00 0.01 0.21 0.88 1.15 1.11 1.15 0.95 0.85 1.12 1.33 1.49 1.42 1.38 1.48 1.64 1.57 1.13 0.79 0.32 0.01 0.00 0.00 0.00 0.00 0.00 0.00 0.00 0.00 0.00 0.00 0.00 0.00 0.00 0.00 0.01 0.42 1.03 0.74 0.12 0.05 0.38 0.57 0.95 1.05 0.74 0.15 0.17 0.33 0.21 0.07 0.29 0.28 0.38 0.47 0.54 0.53 0.26 0.33

The mean density of states of polymorph F2 at 300 K, per eV and atom, every 0.2 eV from -8 eV, with each ordering's valence top or Fermi level at 0:
0.00 0.00 0.00 0.00 0.01 0.38 0.37 0.01 0.00 0.00 0.00 0.00 0.00 0.00 0.00 0.21 0.51 0.04 0.00 0.00 0.00 0.00 0.00 0.21 0.96 1.24 1.03 1.11 0.88 0.88 1.23 1.31 1.45 1.44 1.42 1.50 1.63 1.50 1.04 0.79 0.34 0.01 0.00 0.00 0.00 0.00 0.00 0.00 0.00 0.00 0.00 0.00 0.00 0.00 0.00 0.00 0.00 0.32 1.15 0.71 0.12 0.04 0.36 0.61 0.93 1.03 0.80 0.15 0.25 0.30 0.13

The mean density of states of polymorph F2 at 900 K, per eV and atom, every 0.2 eV from -8 eV, with each ordering's valence top or Fermi level at 0:
0.00 0.00 0.00 0.00 0.01 0.38 0.37 0.01 0.00 0.00 0.00 0.00 0.00 0.00 0.00 0.21 0.51 0.04 0.00 0.00 0.00 0.00 0.00 0.21 0.96 1.24 1.03 1.11 0.88 0.88 1.23 1.31 1.45 1.44 1.42 1.50 1.63 1.50 1.04 0.79 0.34 0.01 0.00 0.00 0.00 0.00 0.00 0.00 0.00 0.00 0.00 0.00 0.00 0.00 0.00 0.00 0.00 0.32 1.15 0.71 0.12 0.04 0.36 0.61 0.93 1.03 0.80 0.15 0.25 0.30 0.13

The mean density of states of polymorph F3 at 300 K, per eV and atom, every 0.2 eV from -8 eV, with each ordering's valence top or Fermi level at 0:
0.00 0.00 0.00 0.00 0.03 0.55 0.19 0.00 0.00 0.00 0.00 0.00 0.00 0.00 0.00 0.21 0.48 0.08 0.00 0.00 0.00 0.00 0.02 0.25 0.97 1.17 1.15 1.16 0.94 0.87 1.16 1.36 1.41 1.44 1.46 1.52 1.71 1.35 0.94 0.82 0.30 0.01 0.00 0.00 0.00 0.00 0.00 0.00 0.00 0.00 0.00 0.00 0.00 0.00 0.00 0.00 0.02 0.60 1.09 0.53 0.07 0.25 0.44 0.77 0.80 0.81 0.65 0.15 0.20 0.34 0.19 0.05 0.28 0.35 0.43 0.40 0.51 0.40 0.41 0.50 0.71 0.73 0.73 0.76

The mean density of states of polymorph F3 at 900 K, per eV and atom, every 0.2 eV from -8 eV, with each ordering's valence top or Fermi level at 0:
0.00 0.00 0.00 0.00 0.03 0.55 0.19 0.00 0.00 0.00 0.00 0.00 0.00 0.00 0.00 0.21 0.48 0.08 0.00 0.00 0.00 0.00 0.02 0.25 0.97 1.17 1.15 1.16 0.94 0.87 1.16 1.36 1.41 1.44 1.46 1.52 1.71 1.35 0.94 0.82 0.30 0.01 0.00 0.00 0.00 0.00 0.00 0.00 0.00 0.00 0.00 0.00 0.00 0.00 0.00 0.00 0.02 0.60 1.09 0.53 0.07 0.25 0.44 0.77 0.80 0.81 0.65 0.15 0.20 0.34 0.19 0.05 0.28 0.35 0.43 0.40 0.51 0.40 0.41 0.50 0.71 0.73 0.73 0.76

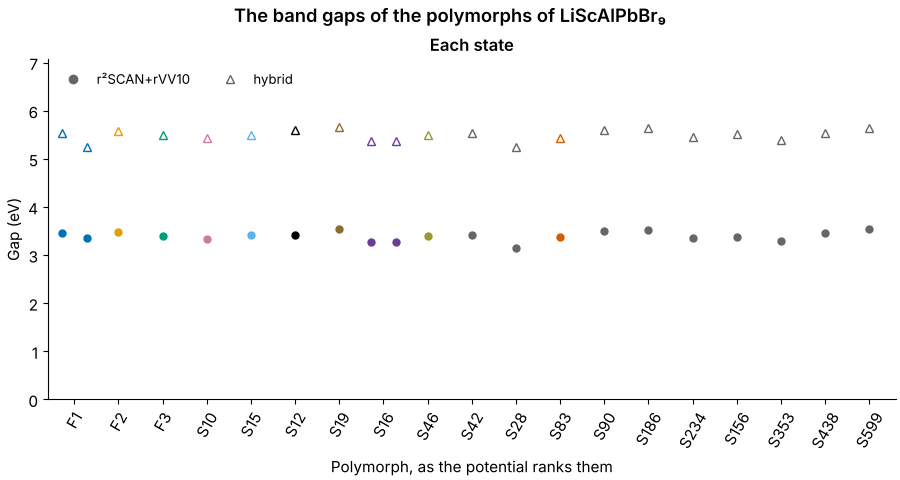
The gaps of each polymorph's states that have DFT, with the hybrid's as triangles; in r²SCAN+rVV10 F1 has 3.36 to 3.45 eV, counting the cell that began quasirandom.

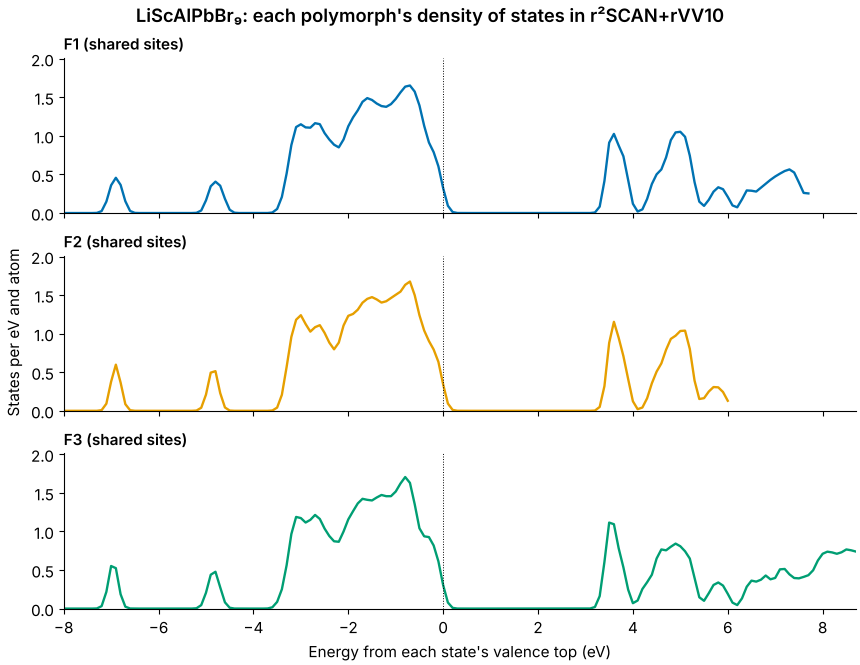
The density of states of F1, F2 and F3, the lowest 3 polymorphs in the potential at 300 K that have DFT. Each state's valence top is put at 0, and each is smeared by 0.1 eV.
